# Adsorption of small molecules: Cs5K5Rb6Tl5Au6Cl18F9, polymorph F1

The nominal charges in Cs5K5Rb6Tl5Au6Cl18F9 are Cs +1, K +1, Rb +1, Tl +1, Au +1, Cl -1 and F -1.

## Set-up

The slabs are cut from F1-176, the ordering of polymorph F1 that stands for the most weight at 300 K, 93%. Its indices are those of the surface energies.

The adsorption energy is E = E_both − E_slab − E_molecule, which is negative where the molecule binds. It bears on how the crystal takes to air, and on its use as a sensor or a catalyst.

The face is (−1 0 1), on its best cut. It is the upper side of the (1 0 −1) slab, whose other side differs and isn't searched. It is in a slab of 54 atoms whose surface cell is 12.56 by 13.99 Å at 66.0°, with one molecule in it. The sites are searched in PET-MAD, an open machine-learned potential trained on r²SCAN, with the D3 dispersion correction added. In each try the molecule is turned at random, lowered at a random place until it touches, and relaxed together with 16 of the slab's atoms. Those over 4 Å under the top are held. Water is also started split, as OH and H. A molecule counts as split if its own bonds have changed. After each try the molecule is taken away and the face relaxed again. If that lies over 0.05 eV under the clean face, the molecule has also set off a change of the face, and E_slab is the changed face's energy. A try doesn't count if it gains over 6 eV, if it only swaps an H with the slab, or if the molecule or a piece of it ends over 4.5 Å from the slab.

## The search

PET-MAD returned −205.0472 eV for the clean slab, and the following for the molecules alone.

| Molecule | Energy (eV) | Bonds (Å) |
| --- | --- | --- |
| H₂O | −15.3019 | O–H 0.96, O–H 0.96 |
| CO₂ | −24.7570 | C–O 1.16, C–O 1.16 |
| CO | −16.0395 | O–C 1.13 |
| NH₃ | −20.7768 | N–H 1.01, N–H 1.01, N–H 1.01 |

### H₂O

The contacts are the shortest distance from each of the molecule's elements to the slab, and name the molecule's atom first. The height is its mean above the face's outermost atom.

| Started | Ended | Energy (eV) | E_slab (eV) | Adsorption energy (eV) | Its bonds (Å) | Closest contacts (Å) | Height (Å) | Face's largest move (Å) | Counts |
| --- | --- | --- | --- | --- | --- | --- | --- | --- | --- |
| whole | whole | −221.0310 | −205.0472 | −0.682 | O–H 0.96, O–H 0.99 | H–F 1.58, O–F 2.54 | 0.51 | 0.16 | yes |
| whole | whole | −221.0289 | −205.0472 | −0.680 | O–H 0.96, O–H 0.99 | H–F 1.58, O–F 2.54 | 0.50 | 0.19 | yes |
| split | whole | −221.0212 | −205.0472 | −0.672 | O–H 0.96, O–H 0.99 | H–F 1.63, O–F 2.58 | −0.73 | 0.27 | yes |
| split | whole | −221.0039 | −205.0472 | −0.655 | O–H 0.96, O–H 0.99 | H–F 1.57, O–F 2.54 | 0.97 | 0.20 | yes |
| whole | whole | −220.9187 | −205.0472 | −0.570 | O–H 0.96, O–H 0.97 | H–Cl 2.28, O–Rb 3.12 | −1.79 | 0.29 | yes |
| whole | whole | −220.9129 | −205.0472 | −0.564 | O–H 0.96, O–H 0.97 | H–Cl 2.26, O–K 2.79 | −1.25 | 0.15 | yes |
| whole | whole | −220.9070 | −205.0472 | −0.558 | O–H 0.96, O–H 0.97 | H–Cl 2.26, O–Cl 3.20 | −1.88 | 0.33 | yes |
| whole | whole | −220.8850 | −205.0472 | −0.536 | O–H 0.96, O–H 0.98 | H–Cl 2.19, O–Cs 3.07 | 1.45 | 0.20 | yes |
| whole | whole | −220.8754 | −205.0472 | −0.526 | O–H 0.96, O–H 0.98 | H–Cl 2.19, O–Cs 3.07 | 1.28 | 0.25 | yes |
| whole | whole | −220.8617 | −205.0472 | −0.513 | O–H 0.96, O–H 0.99 | H–F 1.56, O–F 2.55 | 0.40 | 0.12 | yes |
| split | whole | −220.8556 | −205.0472 | −0.506 | O–H 0.96, O–H 0.97 | H–Cl 2.24, O–Rb 2.95 | −1.40 | 0.24 | yes |
| whole | whole | −220.7681 | −205.0472 | −0.419 | O–H 0.96, O–H 0.97 | H–Cl 2.48, O–Cl 3.31 | −1.03 | 0.51 | yes |
| whole | whole | −220.7145 | −205.0472 | −0.365 | O–H 0.96, O–H 0.96 | O–Cs 3.18, H–Cs 3.72 | 0.54 | 0.05 | yes |
| whole | whole | −220.6834 | −205.0472 | −0.334 | O–H 0.96, O–H 0.97 | H–Cl 2.24, O–Cl 3.07 | −0.84 | 0.17 | yes |
| whole | whole | −220.6302 | −205.0472 | −0.281 | O–H 0.96, O–H 0.96 | O–Cs 3.18, H–Cs 3.71 | 2.26 | 0.10 | yes |
| whole | whole | −220.6302 | −205.0472 | −0.281 | O–H 0.96, O–H 0.96 | O–Cs 3.25, H–Cs 3.85 | 3.61 | 0.06 | yes |
| whole | whole | −220.6129 | −205.0472 | −0.264 | O–H 0.96, O–H 0.96 | O–Cs 3.28, H–Cs 3.79 | 2.88 | 0.11 | yes |
| split | whole | −219.4977 | −205.0472 | 0.852 | O–H 0.97, O–H 1.00 | H–F 1.49, O–F 2.48 | 0.61 | 2.04 | yes, though still falling |
| split | split | −218.8148 | −205.0472 | 1.534 | O–H 0.96 | H–Au 1.73, O–Tl 2.12 | −1.75 | 0.71 | yes |
| split | split | −218.7254 | −205.0472 | 1.624 | O–H 0.97 | H–Tl 1.77, O–Tl 2.09 | −0.77 | 0.65 | yes |
| split | split | −218.5166 | −205.0472 | 1.833 | O–H 0.96 | H–Tl 1.67, O–Tl 2.11 | −1.26 | 0.82 | yes |
| split | split | −218.4387 | −205.0472 | 1.910 | O–H 0.98 | H–Tl 1.68, O–Tl 2.03 | −0.69 | 0.81 | yes |
| split | split | −218.3319 | −205.0472 | 2.017 | O–H 0.96 | H–Tl 1.70, O–Tl 2.09 | −0.51 | 1.00 | yes |
| split | split | −218.0860 | −205.0472 | 2.263 | O–H 0.96 | H–Au 1.64, O–Tl 2.25 | −1.67 | 1.43 | yes |
| split | split | −216.1573 | −205.0472 | 4.192 | O–H 0.96 | O–Tl 2.36, H–Tl 2.78 | −0.36 | 0.92 | yes |
| split | split | −215.8641 | −205.0472 | 4.485 | O–H 0.96 | O–Tl 2.44, H–Cl 2.53 | −0.33 | 0.79 | yes |
| split | split | −215.5072 | −205.0472 | 4.842 | O–H 1.05 | O–K 2.61, H–K 2.78 | 0.35 | 0.40 | yes, though still falling |
| split | split | −208.6153 | −205.0472 | 11.734 | none | O–Cs 2.31, H–Cs 2.68 | 0.53 | 0.90 | yes, though still falling |

### CO₂

| Started | Ended | Energy (eV) | E_slab (eV) | Adsorption energy (eV) | Its bonds (Å) | Closest contacts (Å) | Height (Å) | Face's largest move (Å) | Counts |
| --- | --- | --- | --- | --- | --- | --- | --- | --- | --- |
| whole | whole | −230.3183 | −205.0472 | −0.514 | C–O 1.16, C–O 1.16 | O–K 3.13, C–Cl 3.28 | −1.51 | 0.10 | yes |
| whole | whole | −230.2471 | −205.0472 | −0.443 | C–O 1.16, C–O 1.16 | C–F 2.63, O–K 2.85 | 1.06 | 0.11 | yes |
| whole | whole | −230.2186 | −205.0472 | −0.414 | C–O 1.16, C–O 1.16 | C–Cl 3.14, O–Cl 3.28 | −0.40 | 0.15 | yes |
| whole | whole | −230.2122 | −205.0472 | −0.408 | C–O 1.16, C–O 1.16 | O–K 2.98, C–Tl 4.09 | 0.15 | 0.07 | yes |
| whole | whole | −230.1867 | −205.0472 | −0.382 | C–O 1.16, C–O 1.16 | C–Cl 3.15, O–Cl 3.37 | 1.46 | 0.16 | yes |
| whole | whole | −230.1637 | −205.0472 | −0.359 | C–O 1.16, C–O 1.16 | O–Cs 3.37, C–Tl 4.00 | 2.38 | 0.07 | yes |
| whole | whole | −230.1512 | −205.0472 | −0.347 | C–O 1.16, C–O 1.17 | O–Cs 3.28, C–Cs 4.34 | 0.90 | 0.09 | yes |
| whole | whole | −230.1381 | −205.0472 | −0.334 | C–O 1.16, C–O 1.17 | O–Cs 3.51, C–Cs 4.47 | 2.95 | 0.10 | yes |
| whole | whole | −230.1312 | −205.0472 | −0.327 | C–O 1.16, C–O 1.17 | O–Cs 3.36, C–Cs 4.32 | 1.50 | 0.13 | yes |
| whole | whole | −230.1218 | −205.0472 | −0.318 | C–O 1.16, C–O 1.17 | O–Cs 3.73, C–Tl 4.37 | 2.09 | 0.07 | yes |
| whole | whole | −230.0991 | −205.0472 | −0.295 | C–O 1.16, C–O 1.17 | O–Tl 3.95, C–Tl 4.17 | 2.47 | 0.09 | yes |
| whole | whole | −230.0938 | −205.0472 | −0.290 | C–O 1.16, C–O 1.16 | C–Cs 3.73, O–Cs 3.77 | 3.70 | 0.06 | yes |
| whole | whole | −230.0933 | −205.0472 | −0.289 | C–O 1.16, C–O 1.16 | O–Tl 4.38, C–Tl 4.57 | 1.08 | 0.07 | yes |
| whole | whole | −230.0716 | −205.0472 | −0.267 | C–O 1.16, C–O 1.17 | O–Cs 3.79, C–Cs 4.59 | 3.49 | 0.06 | yes |

### CO

| Started | Ended | Energy (eV) | E_slab (eV) | Adsorption energy (eV) | Its bonds (Å) | Closest contacts (Å) | Height (Å) | Face's largest move (Å) | Counts |
| --- | --- | --- | --- | --- | --- | --- | --- | --- | --- |
| whole | whole | −221.2811 | −205.0472 | −0.194 | O–C 1.12 | C–K 3.24, O–Tl 3.85 | 0.04 | 0.04 | yes |
| whole | whole | −221.2766 | −205.0472 | −0.190 | O–C 1.13 | C–Rb 3.37, O–F 4.08 | −1.08 | 0.11 | yes |
| whole | whole | −221.2653 | −205.0472 | −0.179 | O–C 1.13 | C–K 3.53, O–Cl 3.74 | −0.28 | 0.07 | yes |
| whole | whole | −221.2568 | −205.0472 | −0.170 | O–C 1.13 | C–Cl 3.36, O–Cl 3.95 | −1.29 | 0.10 | yes |
| whole | whole | −221.2238 | −205.0472 | −0.137 | O–C 1.13 | O–F 3.20, C–Cl 3.36 | −0.73 | 0.09 | yes |
| whole | whole | −221.1757 | −205.0472 | −0.089 | O–C 1.13 | C–F 3.52, O–Cs 3.95 | 0.30 | 0.16 | yes |
| whole | whole | −221.1646 | −205.0472 | −0.078 | O–C 1.13 | C–F 2.53, O–F 2.96 | 0.92 | 0.10 | yes |
| whole | whole | −221.1471 | −205.0472 | −0.060 | O–C 1.13 | O–Cs 3.77, C–Tl 3.90 | 1.55 | 0.06 | yes |
| whole | whole | −221.1446 | −205.0472 | −0.058 | O–C 1.12 | C–F 3.21, O–Tl 3.70 | 1.53 | 0.11 | yes |
| whole | whole | −221.1410 | −205.0472 | −0.054 | O–C 1.13 | C–Tl 3.69, O–Tl 4.15 | 2.51 | 0.16 | yes |
| whole | whole | −221.1323 | −205.0472 | −0.046 | O–C 1.13 | C–F 3.83, O–Cs 4.15 | 1.64 | 0.07 | yes |
| whole | whole | −221.1205 | −205.0472 | −0.034 | O–C 1.13 | C–Cl 3.78, O–Cl 4.13 | 2.52 | 0.10 | yes |
| whole | whole | −221.1168 | −205.0472 | −0.030 | O–C 1.13 | C–Cs 3.79, O–Cs 4.82 | 3.02 | 0.12 | yes |
| whole | whole | −221.0456 | −205.0472 | 0.041 | O–C 1.13 | C–Cs 3.83, O–Cs 4.18 | 3.90 | 0.09 | yes |

### NH₃

| Started | Ended | Energy (eV) | E_slab (eV) | Adsorption energy (eV) | Its bonds (Å) | Closest contacts (Å) | Height (Å) | Face's largest move (Å) | Counts |
| --- | --- | --- | --- | --- | --- | --- | --- | --- | --- |
| whole | whole | −226.3004 | −205.0472 | −0.476 | N–H 1.01, N–H 1.01, N–H 1.02 | H–F 1.92, N–F 2.89 | −0.53 | 0.23 | yes |
| whole | whole | −226.2959 | −205.0472 | −0.472 | N–H 1.01, N–H 1.01, N–H 1.02 | H–F 1.94, N–F 2.90 | −0.48 | 0.20 | yes |
| whole | whole | −226.2853 | −205.0472 | −0.461 | N–H 1.01, N–H 1.01, N–H 1.02 | H–Cl 2.52, N–Rb 3.52 | −1.21 | 0.39 | yes |
| whole | whole | −226.2767 | −205.0472 | −0.453 | N–H 1.01, N–H 1.01, N–H 1.02 | H–F 1.89, N–F 2.85 | 0.89 | 0.09 | yes |
| whole | whole | −226.2595 | −205.0472 | −0.435 | N–H 1.01, N–H 1.01, N–H 1.02 | H–Cl 2.44, N–Cl 3.34 | −1.80 | 0.15 | yes |
| whole | whole | −226.2423 | −205.0472 | −0.418 | N–H 1.01, N–H 1.01, N–H 1.02 | H–Cl 2.64, N–K 2.88 | −0.73 | 0.13 | yes |
| whole | whole | −226.2102 | −205.0472 | −0.386 | N–H 1.01, N–H 1.01, N–H 1.02 | H–Cl 2.44, N–Cs 3.26 | 1.79 | 0.17 | yes |
| whole | whole | −226.1949 | −205.0472 | −0.371 | N–H 1.01, N–H 1.01, N–H 1.02 | H–Cl 2.43, N–Cs 3.27 | 1.69 | 0.14 | yes |
| whole | whole | −226.1568 | −205.0472 | −0.333 | N–H 1.01, N–H 1.01, N–H 1.01 | H–Cl 2.65, N–Tl 2.82 | −0.71 | 0.21 | yes |
| whole | whole | −226.1276 | −205.0472 | −0.304 | N–H 1.01, N–H 1.01, N–H 1.02 | H–F 1.83, N–F 2.82 | 0.81 | 0.16 | yes |
| whole | whole | −226.0908 | −205.0472 | −0.267 | N–H 1.01, N–H 1.01, N–H 1.01 | N–Cs 3.33, H–Cs 3.73 | 2.68 | 0.09 | yes |
| whole | whole | −226.0793 | −205.0472 | −0.255 | N–H 1.01, N–H 1.01, N–H 1.01 | N–Cs 3.40, H–Cs 3.81 | 2.86 | 0.12 | yes |
| whole | whole | −226.0763 | −205.0472 | −0.252 | N–H 1.01, N–H 1.01, N–H 1.03 | H–F 1.79, N–F 2.81 | 0.63 | 0.33 | yes |
| whole | whole | −226.0620 | −205.0472 | −0.238 | N–H 1.01, N–H 1.01, N–H 1.01 | N–Cs 3.42, H–Cs 3.89 | 3.69 | 0.07 | yes |

For the most strongly bound try, H₂O, E = −221.0310 − (−205.0472) − (−15.3019) = −0.682 eV. The whole search took 4 minutes on a machine with 60 CPU cores.

## The check in DFT

These lowest tries are run as they are in r²SCAN+rVV10, with a dipole correction, a 600 eV cutoff and a 2×1×1 mesh. Forces remain, since DFT relaxes nothing here and the held atoms never moved. For the clean slab VASP printed:

```
       N       E                     dE             d eps       ncg     rms          rms(c)
DAV:   1    -0.105034231063E+04   -0.10503E+04   -0.13332E+01  1872   0.154E+01    0.724E+00
DAV:   2    -0.105029208500E+04    0.50226E-01   -0.21207E+00  2144   0.732E+00    0.249E+01
DAV:   3    -0.105032620509E+04   -0.34120E-01   -0.23900E-01  2232   0.187E+00    0.273E+01
DAV:   4    -0.105031422965E+04    0.11975E-01   -0.29604E-02  2416   0.773E-01    0.298E+01
DAV:   5    -0.105030523897E+04    0.89907E-02   -0.13343E-02  2464   0.489E-01    0.285E+01
DAV:   6    -0.105020807327E+04    0.97166E-01   -0.42711E-01  2168   0.306E+00    0.835E+00
DAV:   7    -0.105022569591E+04   -0.17623E-01   -0.30818E-01  2256   0.166E+00    0.167E+01
DAV:   8    -0.105023596321E+04   -0.10267E-01   -0.39503E-02  2232   0.728E-01    0.201E+01
DAV:   9    -0.105021719751E+04    0.18766E-01   -0.17285E-02  2168   0.975E-01    0.168E+01
DAV:  10    -0.105018459528E+04    0.32602E-01   -0.27923E-01  2096   0.326E+00    0.428E+00
DAV:  11    -0.105018782268E+04   -0.32274E-02   -0.83157E-02  2176   0.929E-01    0.390E+00
DAV:  12    -0.105018494838E+04    0.28743E-02   -0.82848E-03  2232   0.422E-01    0.322E+00
DAV:  13    -0.105018467608E+04    0.27230E-03   -0.22852E-03  1984   0.152E-01    0.353E+00
DAV:  14    -0.105018571764E+04   -0.10416E-02   -0.68919E-03  2024   0.405E-01    0.199E+00
DAV:  15    -0.105018712000E+04   -0.14024E-02   -0.40632E-03  2152   0.263E-01    0.154E+00
DAV:  16    -0.105018696244E+04    0.15756E-03   -0.52972E-04  1648   0.910E-02    0.126E+00
DAV:  17    -0.105018731370E+04   -0.35125E-03   -0.21826E-04  1048   0.931E-02    0.731E-01
DAV:  18    -0.105018822840E+04   -0.91470E-03   -0.89523E-04  1768   0.128E-01    0.590E-01
DAV:  19    -0.105018883045E+04   -0.60205E-03   -0.43252E-04  1512   0.114E-01    0.343E-01
DAV:  20    -0.105018940383E+04   -0.57339E-03   -0.17783E-04  1128   0.738E-02    0.492E-01
DAV:  21    -0.105018978582E+04   -0.38199E-03   -0.15579E-04  1136   0.516E-02    0.446E-01
DAV:  22    -0.105019016456E+04   -0.37874E-03   -0.16693E-04  1112   0.478E-02    0.325E-01
DAV:  23    -0.105019057995E+04   -0.41539E-03   -0.20526E-04  1200   0.564E-02    0.104E-01
DAV:  24    -0.105019072318E+04   -0.14324E-03   -0.50659E-05   952   0.473E-02    0.892E-02
DAV:  25    -0.105019082954E+04   -0.10635E-03   -0.58805E-05   936   0.394E-02    0.705E-02
DAV:  26    -0.105019092006E+04   -0.90526E-04   -0.55363E-05   928   0.538E-02    0.783E-02
DAV:  27    -0.105019097867E+04   -0.58604E-04   -0.69707E-05   968   0.367E-02    0.749E-02
DAV:  28    -0.105019101026E+04   -0.31590E-04   -0.29331E-05   912   0.366E-02
   1 F= -.10501910E+04 E0= -.10501910E+04  d E =-.305516E-66

  FREE ENERGIE OF THE ION-ELECTRON SYSTEM (eV)
  ---------------------------------------------------
  free  energy   TOTEN  =     -1050.19101026 eV

  energy  without entropy=    -1050.19101026  energy(sigma->0) =    -1050.19101026

 dipolmoment           0.000000      0.000000     -1.536428 electrons x Angstroem
```

With H₂O:

```
       N       E                     dE             d eps       ncg     rms          rms(c)
DAV:   1    -0.106592415665E+04   -0.10659E+04   -0.52880E-04  1368   0.699E-02    0.415E-01
DAV:   2    -0.106592415691E+04   -0.25713E-06   -0.65052E-05  1024   0.562E-02    0.394E-01
DAV:   3    -0.106592416876E+04   -0.11852E-04   -0.33458E-05   928   0.361E-02    0.134E-01
DAV:   4    -0.106592416745E+04    0.13091E-05   -0.25989E-05   936   0.348E-02    0.197E-02
DAV:   5    -0.106592417017E+04   -0.27122E-05   -0.16139E-05   912   0.272E-02
   1 F= -.10659242E+04 E0= -.10659242E+04  d E =-.190440E-32

  FREE ENERGIE OF THE ION-ELECTRON SYSTEM (eV)
  ---------------------------------------------------
  free  energy   TOTEN  =     -1065.92417017 eV

  energy  without entropy=    -1065.92417017  energy(sigma->0) =    -1065.92417017

 dipolmoment           0.000000      0.000000     -1.284557 electrons x Angstroem

 POSITION                                       TOTAL-FORCE (eV/Angst)
 -----------------------------------------------------------------------------------
     13.60142      3.81332     20.80563        -0.031899      0.037367     -0.040751
      2.13454      4.31329     19.79604        -0.043612      0.004050     -0.047943
      1.96247      3.71773     20.57180         0.061189     -0.071301      0.101126
      7.87190      1.44701      9.82643        -0.000585      0.003290      0.025367
      7.22475      4.01546     10.93766        -0.011369     -0.021208      0.042967
      3.94615      6.29194     12.03341        -0.106069     -0.214552      0.411156
     14.75283      5.13681     15.45100        -0.035923     -0.174364      0.369209
     10.64494      2.97360     16.57752         0.020961      0.000028      0.031393
      3.55451      7.84366     16.94039        -0.032969     -0.061460      0.022422
      4.15457      2.54127     17.28759         0.044268      0.010392      0.062644
     11.62287      5.62956     17.79128         0.013513     -0.030132      0.014511
      2.83110      4.94597     18.52501         0.034797      0.033698     -0.034052
      6.05138      6.34602      8.56555         0.008151      0.030805      0.009551
     10.50298      6.57806      9.51139         0.043883      0.010043     -0.014999
     11.98858      0.88489     10.29500         0.001604     -0.000879     -0.008095
      3.63066      2.52409     10.55443        -0.000092     -0.005205     -0.003280
     14.11989      8.96780     10.98851        -0.004425      0.002462      0.007236
      8.32793      9.25466     11.98914         0.049084      0.026787      0.111896
     12.83060      4.91728     12.27345         0.043541      0.124240      0.005997
     11.52925     11.58534     12.51398         0.064806      0.028089      0.165323
     17.49247     11.27591     12.92791         0.050382     -0.129342      0.134926
      9.27670      1.41045     13.27376        -0.008202     -0.135680     -0.039953
      9.51124      5.92868     13.69771         0.015131     -0.020205      0.142781
      2.20627      1.34317     14.26522         0.036237      0.042747      0.168708
      5.76332      3.53233     14.46855         0.077054     -0.090443      0.002824
      6.39797      7.64448     15.30625        -0.064991     -0.115449      0.175441
     12.09471      8.13361     15.36932         0.127894     -0.055872      0.032718
     14.47167     11.39608     16.04855         0.011669     -0.017088     -0.003403
      8.77673     10.76092     16.31368        -0.015575      0.010554     -0.026864
      7.72721      4.50439     18.40926        -0.002474      0.028389      0.016830
      6.33739      1.89022     11.88452         0.095332     -0.063672      0.058821
      3.08746      4.09958     13.20077         0.021715      0.075642     -0.276668
     12.09516      4.89791     15.29319        -0.221021      0.081541     -0.100725
      4.61719      5.42211     16.59938        -0.058648     -0.040442      0.022377
     13.88589      6.84473     17.52522         0.001812     -0.016183     -0.024556
      6.10696      3.12415      8.64063         0.019970      0.007987     -0.004865
     14.79776     12.00476     10.72028        -0.002343      0.028207     -0.005390
      7.91845     12.52163     11.46886        -0.023114      0.015771     -0.020828
     11.36315      8.14249     12.25206         0.011416      0.067403     -0.220448
      6.56135      6.12013     12.35762        -0.072043      0.111089     -0.298477
      8.05127      2.18576     16.18932         0.024567      0.026039     -0.005653
     15.21313      6.11451      9.68023         0.004177     -0.016627      0.038966
     15.15898      7.86178     13.97950         0.056119      0.016770     -0.258035
     11.77116      0.57168     15.57680         0.047261      0.037046     -0.203040
      9.37226      7.36424     16.99350        -0.009023     -0.040478     -0.033671
      4.86441      3.31573     19.88176         0.013941      0.000976     -0.080726
      8.28339      6.44317      9.06121        -0.068978     -0.022271     -0.011970
     12.35274      2.88562     11.33446        -0.016774     -0.007202      0.010898
      9.45042      3.68504     13.33709         0.004752     -0.000147     -0.043253
      8.65086      9.99373     14.14431        -0.125530      0.131691     -0.008679
      5.73678      9.53787     14.17452        -0.066719      0.185290     -0.134060
     12.97108     11.38603     14.29222        -0.015426      0.139167     -0.014803
      9.40366      3.43286     10.15455         0.002191     -0.032593      0.013324
      4.65957      0.69521     15.57007         0.006957      0.003828     -0.094292
      1.89939      3.13637     17.02505        -0.019747      0.078513     -0.012267
      4.59793      9.82749     16.96370         0.043678     -0.018562     -0.077356
     10.67467      3.75903     18.79820        -0.000501      0.001455     -0.050312
 -----------------------------------------------------------------------------------
    total drift:                                0.001768     -0.008601      0.009324
```

For H₂O alone:

```
  FREE ENERGIE OF THE ION-ELECTRON SYSTEM (eV)
  ---------------------------------------------------
  free  energy   TOTEN  =       -15.06444121 eV

  energy  without entropy=      -15.06444121  energy(sigma->0) =      -15.06444121
```

So E = −1065.9242 − (−1050.1910) − (−15.0644) = −0.669 eV, against PET-MAD's −0.682. The largest force on the molecule's atoms is 0.14 eV/Å.

With CO₂:

```
       N       E                     dE             d eps       ncg     rms          rms(c)
DAV:   1    -0.107578169844E+04   -0.10758E+04   -0.17297E-01  2240   0.303E+00    0.159E+00
DAV:   2    -0.107576929850E+04    0.12400E-01   -0.55841E-02  2192   0.161E+00    0.535E-01
DAV:   3    -0.107576804381E+04    0.12547E-02   -0.33244E-02  2368   0.786E-01    0.420E-01
DAV:   4    -0.107576780003E+04    0.24379E-03   -0.52662E-03  2096   0.439E-01    0.222E-01
DAV:   5    -0.107576762110E+04    0.17893E-03   -0.13169E-03  2000   0.156E-01    0.650E-02
DAV:   6    -0.107576763716E+04   -0.16063E-04   -0.29495E-04  1512   0.813E-02    0.441E-02
DAV:   7    -0.107576762590E+04    0.11262E-04   -0.31437E-05   984   0.339E-02    0.329E-02
DAV:   8    -0.107576761126E+04    0.14639E-04   -0.36443E-05   936   0.333E-02
   1 F= -.10757676E+04 E0= -.10757676E+04  d E =-.310844-101

  FREE ENERGIE OF THE ION-ELECTRON SYSTEM (eV)
  ---------------------------------------------------
  free  energy   TOTEN  =     -1075.76761126 eV

  energy  without entropy=    -1075.76761126  energy(sigma->0) =    -1075.76761126

 dipolmoment           0.000000      0.000000     -1.541403 electrons x Angstroem

 POSITION                                       TOTAL-FORCE (eV/Angst)
 -----------------------------------------------------------------------------------
     12.21522     10.70242     18.29564         0.006642      0.002920     -0.190160
     11.89728     11.81141     18.17880        -0.051847      0.194153      0.041445
     12.52095      9.59428     18.44702         0.056519     -0.207843      0.115916
      7.87190      1.44701      9.82643        -0.003122      0.003646      0.030550
      7.22475      4.01546     10.93766        -0.015458     -0.020650      0.050793
      3.94615      6.29194     12.03341        -0.099585     -0.217510      0.417586
     14.75283      5.13681     15.45100        -0.063634     -0.175960      0.346882
     10.61599      2.96248     16.58171         0.040053      0.021636      0.054508
      3.52278      7.86571     16.94147        -0.020899     -0.063761      0.017266
      4.14749      2.49819     17.31785         0.018793      0.006134      0.038435
     11.60945      5.62310     17.78293        -0.021853     -0.064949      0.022431
      2.87860      4.92564     18.50162         0.031699     -0.022267     -0.003381
      6.05138      6.34602      8.56555         0.010851      0.030943      0.011796
     10.50298      6.57806      9.51139         0.041532      0.009560     -0.013074
     11.98858      0.88489     10.29500         0.000358      0.003060     -0.006453
      3.63066      2.52409     10.55443         0.003645     -0.001820     -0.005034
     14.11989      8.96780     10.98851        -0.006410      0.004294      0.014430
      8.32793      9.25466     11.98914         0.037415      0.048689      0.117391
     12.83060      4.91728     12.27345         0.040528      0.122367      0.005017
     11.52925     11.58534     12.51398         0.077607      0.032091      0.182977
     17.49247     11.27591     12.92791         0.051148     -0.137550      0.141978
      9.27670      1.41045     13.27376        -0.016988     -0.136407     -0.029150
      9.51124      5.92868     13.69771         0.014516     -0.026405      0.129271
      2.20627      1.34317     14.26522         0.004179      0.037685      0.161290
      5.76332      3.53233     14.46855         0.072168     -0.071544     -0.001564
      6.39797      7.64448     15.30625        -0.084880     -0.104496      0.168114
     12.09471      8.13361     15.36932         0.124430     -0.049163      0.000446
     14.49416     11.36481     16.03406        -0.004273     -0.016383     -0.009232
      8.80079     10.71642     16.32687         0.015251      0.052237      0.004403
      7.65592      4.55197     18.37777         0.032531      0.025466      0.023134
      6.33739      1.89022     11.88452         0.087232     -0.055535      0.066883
      3.08746      4.09958     13.20077         0.012549      0.058024     -0.261079
     12.09516      4.89791     15.29319        -0.184322      0.081636     -0.089654
      4.58194      5.45404     16.55478        -0.042931     -0.039055      0.024837
     13.85634      6.88087     17.62518         0.026158     -0.031474     -0.042003
      6.10696      3.12415      8.64063         0.018076      0.007609      0.003157
     14.79776     12.00476     10.72028        -0.004665      0.034477     -0.008899
      7.91845     12.52163     11.46886        -0.019870      0.034646     -0.010756
     11.36315      8.14249     12.25206         0.019064      0.058234     -0.214517
      6.56135      6.12013     12.35762        -0.075454      0.097857     -0.300831
      8.03739      2.19272     16.19325        -0.006804      0.005052      0.001976
     15.21313      6.11451      9.68023         0.003336     -0.021354      0.045412
     15.15898      7.86178     13.97950         0.027975      0.005861     -0.233193
     11.77116      0.57168     15.57680         0.076479      0.076531     -0.202822
      9.35961      7.33188     16.96517         0.031785     -0.038966     -0.019436
      4.84577      3.47141     19.81712        -0.039337      0.003249     -0.125044
      8.28339      6.44317      9.06121        -0.068668     -0.023107     -0.013569
     12.35274      2.88562     11.33446        -0.014505      0.000276      0.019112
      9.45042      3.68504     13.33709         0.004426     -0.003995     -0.037201
      8.65086      9.99373     14.14431        -0.103315      0.075028     -0.011059
      5.73678      9.53787     14.17452        -0.060794      0.195468     -0.148444
     12.97108     11.38603     14.29222        -0.013258      0.106510     -0.018566
      9.40366      3.43286     10.15455         0.004033     -0.033120      0.015070
      4.65957      0.69521     15.57007        -0.013644      0.033329     -0.078502
      1.89719      3.20504     17.08877         0.012634      0.097568     -0.007230
      4.62219      9.81512     16.96884         0.028809     -0.024829     -0.080486
     10.64236      3.76897     18.80370         0.004091      0.021909     -0.111168
 -----------------------------------------------------------------------------------
    total drift:                                0.010236     -0.012724     -0.034240
```

For CO₂ alone:

```
  FREE ENERGIE OF THE ION-ELECTRON SYSTEM (eV)
  ---------------------------------------------------
  free  energy   TOTEN  =       -25.19075556 eV

  energy  without entropy=      -25.19075556  energy(sigma->0) =      -25.19075556
```

So E = −1075.7676 − (−1050.1910) − (−25.1908) = −0.386 eV, against PET-MAD's −0.514. The largest force on the molecule's atoms is 0.24 eV/Å.

With NH₃:

```
       N       E                     dE             d eps       ncg     rms          rms(c)
DAV:   1    -0.107084699834E+04   -0.10708E+04   -0.69263E-04  1520   0.123E-01    0.460E-01
DAV:   2    -0.107084699641E+04    0.19283E-05   -0.15709E-04  1024   0.813E-02    0.408E-01
DAV:   3    -0.107084701253E+04   -0.16114E-04   -0.41169E-04  1424   0.865E-02    0.601E-01
DAV:   4    -0.107084698205E+04    0.30482E-04   -0.10289E-04   960   0.892E-02    0.359E-02
DAV:   5    -0.107084698349E+04   -0.14396E-05   -0.49252E-05  1032   0.266E-02    0.228E-02
DAV:   6    -0.107084698649E+04   -0.30087E-05   -0.17176E-05   864   0.278E-02    0.167E-02
DAV:   7    -0.107084698880E+04   -0.23047E-05   -0.99127E-06   832   0.171E-02    0.131E-02
DAV:   8    -0.107084698774E+04    0.10584E-05   -0.74428E-06   808   0.174E-02
   1 F= -.10708470E+04 E0= -.10708470E+04  d E =-.457278E-18

  FREE ENERGIE OF THE ION-ELECTRON SYSTEM (eV)
  ---------------------------------------------------
  free  energy   TOTEN  =     -1070.84698774 eV

  energy  without entropy=    -1070.84698774  energy(sigma->0) =    -1070.84698774

 dipolmoment           0.000000      0.000000     -1.425682 electrons x Angstroem

 POSITION                                       TOTAL-FORCE (eV/Angst)
 -----------------------------------------------------------------------------------
      9.57359     12.57693     19.55668         0.066059     -0.150435     -0.021815
      2.55832      0.67755     19.81776        -0.140691     -0.014139     -0.004781
      3.63952      1.15365     18.68917         0.010704     -0.002403     -0.031408
      3.54852      0.74672     19.62299         0.060820      0.107946      0.049675
      7.87190      1.44701      9.82643        -0.001086      0.004222      0.027436
      7.22475      4.01546     10.93766        -0.013794     -0.019995      0.047749
      3.94615      6.29194     12.03341        -0.100755     -0.215159      0.410171
     14.75283      5.13681     15.45100        -0.053090     -0.180238      0.386674
     10.62773      2.96788     16.56921         0.038282      0.014891      0.055476
      3.53064      7.83976     16.93106        -0.031538     -0.059428      0.024517
      4.11292      2.47100     17.37410         0.079615      0.004524      0.009180
     11.60649      5.60820     17.79118         0.003605     -0.031560      0.010394
      2.86491      4.93035     18.50372         0.026244     -0.004679     -0.017951
      6.05138      6.34602      8.56555         0.009010      0.032070      0.009378
     10.50298      6.57806      9.51139         0.043428      0.010135     -0.014478
     11.98858      0.88489     10.29500         0.000360     -0.000720     -0.009174
      3.63066      2.52409     10.55443         0.001660     -0.004428     -0.008659
     14.11989      8.96780     10.98851        -0.006075      0.002634      0.009857
      8.32793      9.25466     11.98914         0.055388      0.028419      0.118172
     12.83060      4.91728     12.27345         0.039194      0.124942      0.003528
     11.52925     11.58534     12.51398         0.068596      0.027926      0.169420
     17.49247     11.27591     12.92791         0.050649     -0.133503      0.135193
      9.27670      1.41045     13.27376        -0.010512     -0.133294     -0.037817
      9.51124      5.92868     13.69771         0.014982     -0.025686      0.115466
      2.20627      1.34317     14.26522         0.061353      0.031536      0.185384
      5.76332      3.53233     14.46855         0.056612     -0.106385      0.028524
      6.39797      7.64448     15.30625        -0.091716     -0.100041      0.156577
     12.09471      8.13361     15.36932         0.149775     -0.064541      0.049162
     14.46738     11.39206     16.05785        -0.016766     -0.009322     -0.040284
      8.75873     10.75992     16.32159         0.003859      0.004549     -0.046609
      7.67001      4.58301     18.34046         0.019763      0.004671      0.029791
      6.33739      1.89022     11.88452         0.094536     -0.063365      0.055649
      3.08746      4.09958     13.20077         0.006782      0.061836     -0.264804
     12.09516      4.89791     15.29319        -0.211884      0.066016     -0.110293
      4.61548      5.43283     16.58216        -0.052003     -0.024616      0.017378
     13.87666      6.82363     17.57041         0.018854     -0.021765     -0.031210
      6.10696      3.12415      8.64063         0.019918      0.010058     -0.001926
     14.79776     12.00476     10.72028        -0.002165      0.029340     -0.005332
      7.91845     12.52163     11.46886        -0.024738      0.024370     -0.013776
     11.36315      8.14249     12.25206         0.016372      0.064635     -0.220522
      6.56135      6.12013     12.35762        -0.075349      0.110047     -0.302956
      8.05286      2.19771     16.19044        -0.006652      0.010774      0.001983
     15.21313      6.11451      9.68023         0.002934     -0.017422      0.038979
     15.15898      7.86178     13.97950         0.038608      0.009566     -0.254956
     11.77116      0.57168     15.57680         0.075453      0.056361     -0.202708
      9.35913      7.32228     16.93983         0.011583      0.014647     -0.004012
      4.85628      3.62542     19.95362        -0.007666      0.001152     -0.087864
      8.28339      6.44317      9.06121        -0.069538     -0.023534     -0.010495
     12.35274      2.88562     11.33446        -0.016297     -0.005590      0.018088
      9.45042      3.68504     13.33709         0.008171     -0.007090     -0.045032
      8.65086      9.99373     14.14431        -0.138388      0.145114      0.036704
      5.73678      9.53787     14.17452        -0.067453      0.184243     -0.140393
     12.97108     11.38603     14.29222        -0.000902      0.131548      0.021526
      9.40366      3.43286     10.15455         0.006106     -0.033570      0.015014
      4.65957      0.69521     15.57007        -0.045324      0.015782     -0.115549
      1.88045      3.22353     17.11238        -0.028969      0.091690     -0.027382
      4.57228      9.82163     16.94981         0.059393      0.000656     -0.069023
     10.62911      3.75552     18.79877        -0.005317      0.026607     -0.095838
 -----------------------------------------------------------------------------------
    total drift:                                0.005536     -0.005476      0.016680
```

For NH₃ alone:

```
  FREE ENERGIE OF THE ION-ELECTRON SYSTEM (eV)
  ---------------------------------------------------
  free  energy   TOTEN  =       -20.19720939 eV

  energy  without entropy=      -20.19720939  energy(sigma->0) =      -20.19720939
```

So E = −1070.8470 − (−1050.1910) − (−20.1972) = −0.459 eV, against PET-MAD's −0.476. The largest force on the molecule's atoms is 0.17 eV/Å.

## Result

| Molecule | PET-MAD (eV) | DFT at that geometry, where checked (eV) | Closest contacts (Å) |
| --- | --- | --- | --- |
| H₂O | −0.68 | −0.67 | H–F 1.58, O–F 2.54 |
| CO₂ | −0.51 | −0.39 | O–K 3.13, C–Cl 3.28 |
| NH₃ | −0.48 | −0.46 | H–F 1.92, N–F 2.89 |
| CO | −0.19 |  | C–K 3.24, O–Tl 3.85 |
| H₂O, split | 1.53 |  | H–Au 1.73, O–Tl 2.12 |

DFT differs from PET-MAD by +0.01, +0.13 and +0.02 eV. The largest in size, 0.13 eV, is taken as PET-MAD's error bar for the molecules that were checked.

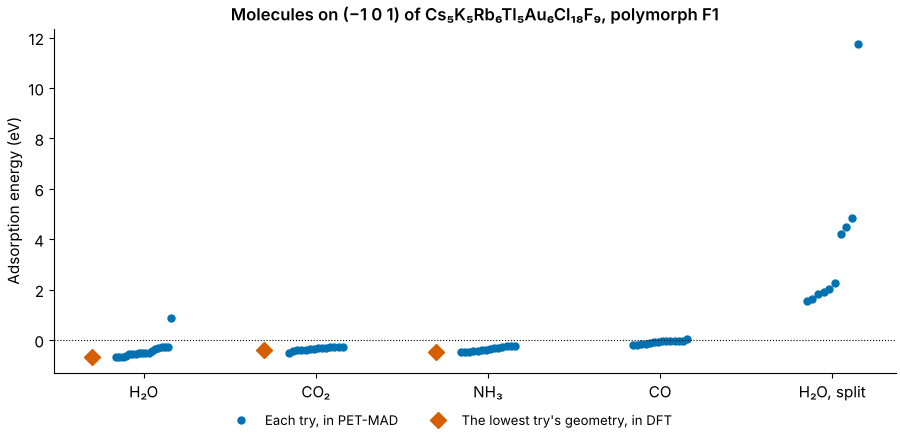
The adsorption energy at the end of each try that counts. Below zero the molecule is bound.

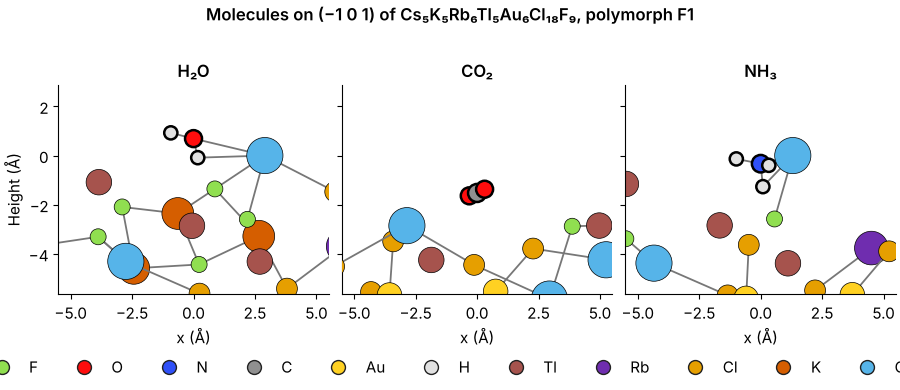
The geometries of the most strongly bound molecules in PET-MAD, seen along y, with a slice of the slab 7.2 Å deep. The molecule's atoms have heavy outlines and are drawn in front, and heights are from the face's outermost atom, which can lie outside the slice.

## Limits

These are static energies at 0 K for one molecule in each cell, with no zero-point energy or entropy. No barrier to splitting was calculated, and a search from random starts can miss the lowest site. Molecules with a spin, such as O₂, were left out, as PET-MAD has none. CO₂ was only started straight, and its lowest try stayed nearly so. Bent and bonded to the face, it might bind far more strongly. Spin–orbit coupling is left out, though it is strong in Au and Tl.
